# The orderings of Ca3Sc2Cr2S3F18 on framework F2

The nominal charges in Ca3Sc2Cr2S3F18 are Ca +2, Sc +3, Cr +6, S -2 and F -1. This lists ways in which its elements can be arranged on one framework, each relaxed, atoms and cell together. These energies come from a learned interatomic potential, not from DFT, and are for static structures at zero pressure.

Framework F2 was taken from state S19. In its cell of 56 atoms, Ca, Sc and Cr share sites, which gives 210210 arrangements. With the shared sites taken as alike it has space group P1, and 1 symmetry operations map the cell on itself. 998 distinct ones were relaxed. A lattice cluster expansion proposed most of them, by importance sampling, but every energy is the potential's own. In 165 the atoms left the framework as they relaxed.

The mean cell, in Å and degrees: a 6.123, b 11.587, c 12.338, α 77.6, β 81.4, γ 77.9
Its other atoms, in fractional coordinates:
S 0.028 0.747 0.581
S 0.470 0.670 0.870
S 0.698 0.752 0.628
S 0.182 0.661 0.821
S 0.116 0.813 0.700
S 0.694 0.604 0.753
F 0.944 0.227 0.056
F 0.351 0.071 0.034
F 0.899 0.480 0.976
F 0.570 0.937 0.461
F 0.538 0.199 0.379
F 0.141 0.433 0.163
F 0.684 0.380 0.406
F 0.132 0.350 0.404
F 0.131 0.911 0.905
F 0.651 0.883 0.928
F 0.873 0.305 0.616
F 0.891 0.539 0.510
F 0.423 0.211 0.165
F 0.645 0.389 0.174
F 0.456 0.487 0.569
F 0.350 0.542 0.353
F 0.202 0.400 0.743
F 0.506 0.728 0.378
F 0.330 0.949 0.275
F 0.756 0.331 0.844
F 0.814 0.022 0.257
F 0.369 0.322 0.942
F 0.669 0.835 0.168
F 0.167 0.178 0.841
F 0.968 0.775 0.332
F 0.613 0.140 0.834
F 0.168 0.134 0.519
F 0.045 0.190 0.295
F 0.517 0.636 0.136
F 0.790 0.095 0.539
F 0.971 0.680 0.064
F 0.438 0.004 0.706
F 0.140 0.863 0.123
F 0.823 0.038 0.038
F 0.833 0.573 0.278
F 0.427 0.253 0.607
The shared sites:
1 0.380 0.012 0.871
2 0.893 0.861 0.026
3 0.474 0.075 0.542
4 0.832 0.531 0.127
5 0.052 0.335 0.903
6 0.664 0.880 0.318
7 0.111 0.075 0.176
8 0.609 0.194 0.020
9 0.582 0.299 0.725
10 0.280 0.725 0.240
11 0.908 0.227 0.444
12 0.372 0.339 0.266
13 0.640 0.551 0.423
14 0.159 0.406 0.565

Each line gives the elements on the shared sites in that order, the space group before relaxing if it isn't P1, the number of arrangements that symmetry makes the same as this one, the relaxed volume in Å³/atom, and the energy in meV per atom above the lowest state of Ca3Sc2Cr2S3F18 that the search found. These are the 100 lowest of the 998, in no order.

Cr Sc Sc Sc Cr Cr Ca Ca Ca Ca Ca Sc Ca Cr, ×1, 14.13, +10.4
Ca Cr Cr Sc Sc Cr Ca Sc Ca Ca Sc Ca Cr Ca, ×1, 14.65, +14.8
Sc Cr Sc Cr Cr Sc Ca Ca Ca Ca Sc Ca Cr Ca, ×1, 14.50, +14.6
Cr Ca Sc Cr Cr Cr Sc Ca Ca Ca Ca Ca Sc Sc, ×1, 14.11, +15.7
Sc Sc Sc Sc Cr Cr Ca Ca Ca Ca Cr Ca Cr Ca, ×1, 14.64, +12.0
Sc Sc Cr Sc Cr Cr Ca Ca Ca Ca Ca Sc Ca Cr, ×1, 14.14, +10.2
Sc Ca Cr Cr Cr Sc Sc Ca Ca Ca Ca Ca Cr Sc, ×1, 14.14, +13.7
Ca Sc Sc Sc Cr Cr Ca Cr Ca Ca Sc Ca Cr Ca, ×1, 14.49, +7.1
Sc Cr Cr Sc Sc Sc Ca Ca Ca Ca Cr Ca Cr Ca, ×1, 14.65, +11.5
Cr Sc Cr Sc Cr Sc Ca Ca Ca Ca Cr Ca Sc Ca, ×1, 14.53, +12.4
Sc Ca Cr Sc Cr Cr Ca Sc Ca Ca Sc Ca Cr Ca, ×1, 14.54, +13.1
Cr Ca Sc Cr Cr Sc Sc Ca Ca Ca Ca Ca Cr Sc, ×1, 14.12, +13.6
Sc Sc Cr Cr Sc Cr Ca Ca Ca Ca Sc Ca Cr Ca, ×1, 14.47, +15.6
Cr Ca Sc Sc Cr Cr Ca Sc Ca Ca Sc Ca Cr Ca, ×1, 14.60, +14.3
Ca Sc Cr Cr Sc Cr Ca Sc Ca Ca Sc Ca Cr Ca, ×1, 14.63, +15.9
Cr Ca Cr Sc Cr Cr Sc Ca Ca Ca Sc Ca Sc Ca, ×1, 14.17, +15.9
Cr Sc Cr Sc Cr Sc Ca Ca Ca Ca Sc Ca Cr Ca, ×1, 14.42, +10.3
Sc Cr Cr Sc Cr Ca Sc Ca Ca Ca Sc Ca Cr Ca, ×1, 14.32, +14.6
Sc Sc Cr Cr Ca Cr Ca Sc Ca Ca Ca Sc Ca Cr, ×1, 14.17, +15.0, left the framework
Cr Ca Cr Cr Sc Sc Sc Ca Ca Ca Ca Ca Sc Cr, ×1, 14.15, +15.9
Sc Sc Cr Cr Sc Sc Ca Ca Ca Ca Cr Ca Cr Ca, ×1, 14.63, +10.5
Cr Ca Cr Sc Cr Sc Sc Ca Ca Ca Sc Ca Cr Ca, ×1, 14.32, +11.0
Ca Cr Sc Cr Cr Sc Ca Sc Ca Ca Sc Ca Cr Ca, ×1, 14.49, +11.5
Ca Sc Cr Sc Cr Cr Sc Ca Ca Ca Sc Ca Cr Ca, ×1, 14.29, +15.6
Sc Sc Cr Sc Cr Sc Ca Ca Ca Ca Cr Ca Cr Ca, ×1, 14.60, +6.2
Ca Cr Sc Sc Sc Cr Ca Cr Ca Ca Sc Ca Cr Ca, ×1, 14.58, +6.3
Cr Ca Cr Sc Cr Cr Sc Ca Ca Ca Sc Ca Ca Sc, ×1, 13.98, +14.3
Ca Sc Cr Sc Cr Cr Ca Cr Ca Ca Sc Ca Sc Ca, ×1, 14.40, +6.7
Cr Sc Sc Sc Cr Sc Ca Ca Ca Ca Cr Ca Cr Ca, ×1, 14.64, +11.0
Ca Sc Cr Sc Cr Cr Ca Sc Ca Ca Sc Ca Cr Ca, ×1, 14.59, +13.4
Sc Sc Cr Sc Cr Cr Ca Ca Ca Ca Cr Ca Sc Ca, ×1, 14.57, +13.2
Sc Sc Sc Cr Cr Cr Ca Ca Ca Ca Sc Ca Ca Cr, ×1, 14.39, +15.1
Ca Cr Cr Cr Cr Sc Ca Sc Ca Ca Sc Ca Sc Ca, ×1, 14.57, +14.1
Cr Sc Sc Sc Cr Cr Ca Ca Ca Ca Sc Ca Cr Ca, ×1, 14.44, +12.4
Sc Cr Sc Ca Cr Cr Ca Ca Ca Ca Sc Sc Cr Ca, ×1, 14.41, +12.0, left the framework
Ca Sc Cr Sc Cr Sc Ca Cr Ca Ca Cr Ca Sc Ca, ×1, 14.73, +12.5
Sc Ca Cr Cr Cr Sc Sc Ca Ca Ca Ca Sc Cr Ca, ×1, 14.39, +13.9
Sc Sc Cr Sc Cr Ca Ca Ca Ca Sc Cr Ca Cr Ca, ×1, 14.93, +15.7
Sc Sc Cr Sc Cr Cr Ca Ca Ca Ca Sc Ca Cr Ca, ×1, 14.44, +11.2
Ca Cr Sc Sc Sc Sc Ca Cr Ca Ca Cr Ca Cr Ca, ×1, 14.96, +15.3
Cr Ca Sc Sc Cr Cr Sc Ca Ca Ca Sc Ca Cr Ca, ×1, 14.29, +12.1
Sc Sc Cr Cr Cr Sc Ca Ca Ca Ca Ca Sc Cr Ca, ×1, 14.12, +14.4
Sc Ca Cr Sc Cr Cr Sc Ca Ca Ca Sc Ca Cr Ca, ×1, 14.29, +13.2
Ca Sc Cr Sc Cr Sc Ca Sc Ca Ca Cr Ca Cr Ca, ×1, 14.76, +11.8
Sc Sc Sc Cr Cr Cr Ca Ca Ca Ca Sc Ca Cr Ca, ×1, 14.39, +11.7
Cr Ca Cr Sc Cr Sc Sc Ca Ca Ca Ca Sc Cr Ca, ×1, 14.28, +14.5
Sc Sc Cr Ca Cr Sc Ca Ca Ca Ca Cr Sc Cr Ca, ×1, 14.74, +11.6
Ca Cr Sc Sc Cr Cr Ca Cr Ca Ca Sc Ca Sc Ca, ×1, 14.45, +6.1
Cr Ca Cr Cr Cr Sc Sc Ca Ca Ca Sc Ca Sc Ca, ×1, 14.20, +13.7
Sc Cr Sc Sc Cr Sc Ca Ca Ca Ca Cr Ca Cr Ca, ×1, 14.65, +10.4
Sc Ca Sc Cr Cr Cr Sc Ca Ca Ca Sc Ca Cr Ca, ×1, 14.26, +13.3
Cr Ca Cr Cr Cr Sc Sc Ca Ca Ca Sc Sc Ca Ca, ×1, 14.39, +10.0
Sc Sc Cr Sc Sc Cr Ca Ca Ca Ca Cr Ca Cr Ca, ×1, 14.62, +14.9
Ca Cr Sc Sc Cr Cr Ca Sc Ca Ca Sc Ca Cr Ca, ×1, 14.49, +8.0
Ca Sc Cr Cr Cr Sc Sc Ca Ca Ca Sc Ca Cr Ca, ×1, 14.32, +15.4
Sc Sc Cr Sc Cr Ca Sc Ca Ca Ca Cr Ca Cr Ca, ×1, 14.69, +11.0
Sc Sc Sc Cr Cr Cr Ca Ca Ca Ca Cr Sc Ca Ca, ×1, 14.51, +10.1
Cr Sc Sc Cr Cr Sc Ca Ca Ca Ca Ca Sc Ca Cr, ×1, 14.14, +11.8
Cr Sc Sc Ca Cr Cr Ca Ca Ca Ca Sc Sc Cr Ca, ×1, 14.48, +15.0
Sc Cr Sc Sc Cr Cr Ca Ca Ca Ca Sc Ca Cr Ca, ×1, 14.46, +12.3
Sc Ca Cr Cr Cr Cr Ca Sc Ca Ca Sc Ca Sc Ca, ×1, 14.49, +13.0
Sc Sc Cr Cr Cr Sc Ca Ca Ca Ca Ca Sc Ca Cr, ×1, 14.17, +11.1
Sc Sc Sc Cr Cr Sc Ca Ca Ca Ca Cr Ca Cr Ca, ×1, 14.66, +11.6
Sc Ca Sc Cr Cr Cr Sc Ca Ca Ca Cr Sc Ca Ca, ×1, 14.51, +12.0
Sc Sc Cr Sc Cr Cr Ca Ca Ca Ca Sc Ca Ca Cr, ×1, 14.32, +12.9
Sc Ca Cr Cr Cr Sc Ca Sc Ca Ca Sc Ca Cr Ca, ×1, 14.43, +11.4
Ca Cr Sc Sc Cr Sc Ca Sc Ca Ca Cr Ca Cr Ca, ×1, 14.82, +13.9
Cr Ca Sc Cr Cr Cr Ca Sc Ca Ca Sc Sc Ca Ca, ×1, 14.49, +15.2
Ca Sc Sc Cr Cr Cr Ca Sc Ca Ca Sc Ca Cr Ca, ×1, 14.45, +9.3
Ca Cr Cr Sc Cr Sc Sc Ca Ca Ca Sc Ca Cr Ca, ×1, 14.41, +12.7
Cr Ca Sc Cr Cr Sc Ca Sc Ca Ca Sc Ca Cr Ca, ×1, 14.44, +14.1
Ca Cr Sc Cr Ca Sc Ca Cr Sc Ca Sc Ca Cr Ca, ×1, 14.47, +12.4
Ca Cr Cr Sc Cr Cr Ca Sc Ca Ca Sc Ca Sc Ca, ×1, 14.53, +11.1
Cr Sc Sc Cr Cr Sc Ca Ca Ca Ca Sc Ca Cr Ca, ×1, 14.39, +12.0
Sc Sc Cr Cr Cr Cr Ca Ca Ca Ca Sc Sc Ca Ca, ×1, 14.37, +9.5
Cr Ca Sc Cr Cr Cr Sc Ca Ca Ca Sc Ca Sc Ca, ×1, 14.25, +14.5
Sc Sc Cr Sc Cr Cr Sc Ca Ca Ca Ca Ca Ca Cr, ×1, 14.18, +15.1
Sc Ca Cr Cr Cr Cr Sc Ca Ca Ca Sc Ca Sc Ca, ×1, 14.24, +15.6
Cr Sc Sc Cr Cr Cr Ca Ca Ca Ca Sc Sc Ca Ca, ×1, 14.35, +12.9
Sc Sc Cr Cr Cr Sc Ca Ca Ca Ca Sc Ca Cr Ca, ×1, 14.42, +8.7
Ca Cr Cr Sc Cr Sc Ca Sc Ca Ca Sc Ca Cr Ca, ×1, 14.62, +9.6
Sc Cr Cr Sc Cr Sc Ca Ca Ca Ca Cr Ca Sc Ca, ×1, 14.58, +10.8
Cr Sc Cr Sc Sc Sc Ca Ca Ca Ca Cr Ca Cr Ca, ×1, 14.59, +13.3
Sc Ca Cr Cr Cr Cr Sc Ca Ca Ca Sc Sc Ca Ca, ×1, 14.33, +6.9
Cr Ca Sc Cr Cr Sc Sc Ca Ca Ca Sc Ca Cr Ca, ×1, 14.29, +10.2
Cr Sc Sc Cr Cr Cr Ca Ca Ca Ca Sc Ca Sc Ca, ×1, 14.34, +15.8
Ca Sc Cr Sc Cr Sc Ca Ca Ca Ca Cr Sc Cr Ca, ×1, 14.74, +15.4
Sc Sc Cr Cr Cr Cr Ca Ca Ca Ca Sc Ca Sc Ca, ×1, 14.34, +14.5
Sc Ca Cr Cr Cr Sc Sc Ca Ca Ca Sc Ca Cr Ca, ×1, 14.28, +10.1
Cr Cr Sc Sc Cr Sc Ca Ca Ca Ca Sc Ca Cr Ca, ×1, 14.45, +14.3
Sc Sc Sc Cr Cr Cr Ca Ca Ca Ca Ca Sc Ca Cr, ×1, 14.13, +13.5
Sc Cr Cr Ca Cr Sc Sc Ca Ca Ca Sc Ca Cr Ca, ×1, 14.28, +12.7, left the framework
Ca Sc Cr Cr Cr Cr Ca Sc Ca Ca Sc Ca Sc Ca, ×1, 14.38, +9.7
Sc Cr Cr Sc Cr Sc Ca Ca Ca Ca Sc Ca Cr Ca, ×1, 14.50, +9.5
Cr Cr Sc Ca Cr Sc Sc Ca Ca Ca Sc Ca Cr Ca, ×1, 14.29, +15.8, left the framework
Ca Sc Cr Cr Cr Sc Ca Sc Ca Ca Sc Ca Cr Ca, ×1, 14.45, +7.4
Cr Ca Cr Sc Cr Sc Sc Ca Ca Ca Ca Ca Cr Sc, ×1, 14.17, +12.3
Sc Sc Cr Cr Cr Sc Ca Ca Ca Ca Cr Ca Sc Ca, ×1, 14.57, +11.4
Sc Ca Sc Cr Cr Cr Ca Sc Ca Ca Sc Ca Cr Ca, ×1, 14.43, +11.6
Cr Ca Cr Sc Cr Cr Sc Ca Ca Ca Ca Sc Ca Sc, ×1, 14.40, +15.4

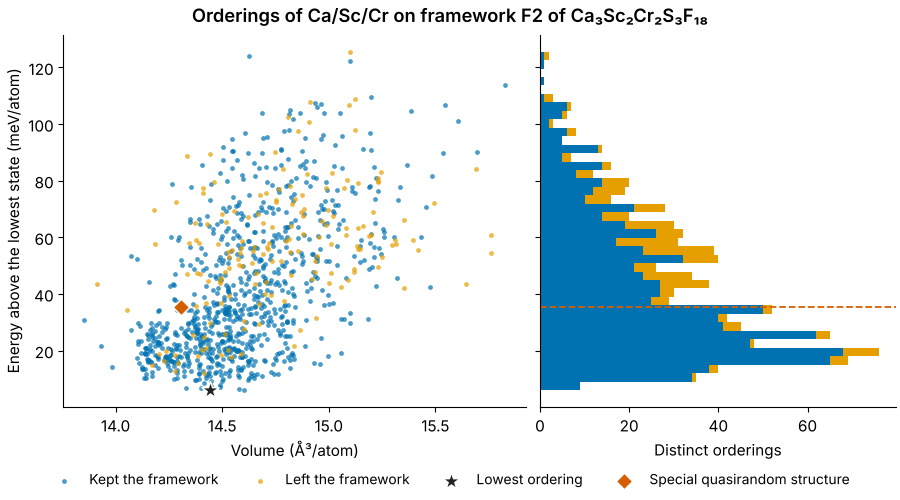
A sample of 998 orderings of Ca/Sc/Cr in the 56-atom cell of framework F2, weighted towards low energies, lies from +6.1 to +125.6 meV/atom once relaxed. The special quasirandom structure lies at +35.3. In 165 the atoms left the framework.
